# Field gradients at the nuclei: PoPtO3, polymorph S1

The nominal charges in PoPtO3 are Po +2, Pt +4 and O -2.

A nucleus with a spin above 1/2 isn't spherical, so its energy depends on its direction in the gradient of the electric field at its site. That gradient is a traceless tensor, zero at a cubic site, and comes mostly from the atom's own p and d electrons close to the nucleus. It is therefore a sensitive mark of how a site is bonded. Its principal values are ordered so that |Vxx| ≤ |Vyy| ≤ |Vzz|, and it is described by Vzz and the asymmetry η = |Vxx − Vyy|/|Vzz|. The sign of Vzz means little where η is near 1.

VASP finds the tensor from the all-electron density that the PAW method rebuilds inside each atom. The structures are held as they were relaxed in r²SCAN+rVV10, and the dispersion term, which hardly touches the density, is left out here. Each run is made in r²SCAN and again in LAK, a meta-GGA of another design, and the difference is the error bar. Each functional has its own zero of total energy, so the two energies can't be compared. The bar shows how far a value hangs on the functional, and leaves out the error of the structure, vibrations and spin–orbit coupling. Like atoms' values are averaged. A gradient under 0.005×10²¹ V/m² is within the numerical noise, and gets no η or coupling.

The coupling C_Q = eQVzz/h sets the levels of H = h C_Q [3Iz² − I(I + 1) + η(Ix² − Iy²)]/(4I(2I − 1)), whose transitions in no magnetic field are the lines of quadrupole resonance. Nuclear constants, which are inputs: ¹⁷O, spin 5/2, Q = -25.6 mb.

Polymorph S1 has the space group Pnma and 20 atoms in its cell. Taken as metals: Pt3O4, Pt.

For reference, PoO2, Pt3O4 and Pt are relaxed in the same way and put through the same calculation. They made up the lowest mixture of competing phases at 0 K in the learned potential of the structure search. DFT may favour another mixture, so a sample that split could hold other phases, with other spectra.

Values at Pt are in VASP's tables but aren't used, since they hang on shells that this calculation treats poorly.

## PoPtO3, polymorph S1

Within 0.02 Å its space group is Pnma, and its cell of 20 atoms has these vectors in Å, which fix x, y and z: a₁ = (4.5878, 0.0000, 0.0015); a₂ = (0.0000, 6.3352, 0.0000); a₃ = (-0.0028, 0.0000, 9.8902). Each atom's number in VASP's tables for this cell (a supercell has its own), its site and its fractional coordinates are:

```
  1 O1    0.34763 0.00000 0.60158
  2 O1    0.15232 0.00000 0.10159
  3 O1    0.65229 0.50000 0.39841
  4 O1    0.84775 0.50000 0.89842
  5 O2    0.76295 0.74006 0.66139
  6 O2    0.73705 0.25992 0.16144
  7 O2    0.23698 0.24004 0.33856
  8 O2    0.26300 0.75994 0.83854
  9 O2    0.23698 0.75996 0.33856
 10 O2    0.26300 0.24006 0.83854
 11 O2    0.76295 0.25994 0.66139
 12 O2    0.73705 0.74008 0.16144
 13 Pt1   0.00006 0.75001 0.99999
 14 Pt1   0.49992 0.24999 0.49996
 15 Pt1   0.00006 0.24999 0.99999
 16 Pt1   0.49992 0.75001 0.49996
 17 Po1   0.91985 0.00000 0.29470
 18 Po1   0.07981 0.50000 0.70524
 19 Po1   0.57989 0.00000 0.79466
 20 Po1   0.42025 0.50000 0.20524
```

| Site | Atoms in the cell | Neighbours (within 1.2 times either atom's nearest, as they are or scaled by covalent radii, with no atom but hydrogen between; a cation among anions lists only those) |
| --- | --- | --- |
| O1 | 4 | 2 Pt at 2.00 Å; 1 Po at 2.19 Å |
| O2 | 8 | 1 Pt at 2.00 Å; 2 Po at 2.15–2.27 Å |
| Pt1 | 4 | 4 O at 2.00 Å |
| Po1 | 4 | 5 O at 2.15–2.27 Å |

The main run is in r²SCAN, on a 5×4×3 mesh of k-points. Its settings, its last cycles and its gradients are:

```
ENCUT = 600
LASPH = True
EDIFF = 4e-06
ISMEAR = 0
SIGMA = 0.03
METAGGA = R2SCAN
LEFG = True

       N       E                     dE             d eps       ncg     rms          rms(c)
DAV:   7    -0.531586914119E+03   -0.11704E-04   -0.65929E-05  8120   0.740E-02    0.465E-02
DAV:   8    -0.531586909390E+03    0.47287E-05   -0.81510E-06  4632   0.258E-02    0.779E-03
DAV:   9    -0.531586910195E+03   -0.80471E-06   -0.29086E-06  4000   0.238E-02
   1 F= -.53158691E+03 E0= -.53158691E+03  d E =-.108443E-11

Electric field gradients (V/A^2)
---------------------------------------------------------------------
 ion       V_xx      V_yy      V_zz      V_xy      V_xz      V_yz
---------------------------------------------------------------------
   1     -83.715    36.971    46.744     0.000    19.238     0.000
   2     -83.657    37.045    46.612    -0.000   -19.278     0.000
   3     -83.767    37.064    46.703    -0.000    19.162     0.000
   4     -83.780    37.038    46.742    -0.000   -19.259    -0.000
   5     -17.230    -0.999    18.229   -76.186    64.628    34.243
   6     -17.222    -0.938    18.160   -76.146   -64.641   -34.359
   7     -17.148    -1.178    18.326    76.216    64.673   -34.297
   8     -17.154    -1.105    18.259    76.164   -64.679    34.296
   9     -17.148    -1.178    18.326   -76.216    64.673    34.297
  10     -17.154    -1.105    18.259   -76.164   -64.679   -34.296
  11     -17.230    -0.999    18.229    76.186    64.628   -34.243
  12     -17.222    -0.938    18.160    76.146   -64.641    34.359
  13      85.006    28.001  -113.007  -131.586   176.153  -193.970
  14      84.980    28.407  -113.387  -131.737  -176.507   193.706
  15      85.006    28.001  -113.007   131.586   176.153   193.970
  16      84.980    28.407  -113.387   131.737  -176.507  -193.706
  17      47.690   295.491  -343.181     0.000   367.189     0.000
  18      46.887   295.866  -342.754    -0.000   367.110    -0.000
  19      47.311   295.863  -343.174     0.000  -367.037     0.000
  20      47.789   295.925  -343.714    -0.000  -366.757    -0.000
```

For an error bar it is repeated in LAK, on a 5×4×3 mesh of k-points. Its settings, its last cycles and its gradients are:

```
ENCUT = 600
LASPH = True
EDIFF = 4e-06
ISMEAR = 0
SIGMA = 0.03
METAGGA = LAK
LEFG = True

       N       E                     dE             d eps       ncg     rms          rms(c)
DAV:   8     0.358171770138E+03   -0.58014E-04   -0.71648E-05  9072   0.711E-02    0.524E-02
DAV:   9     0.358171776568E+03    0.64303E-05   -0.69221E-06  4632   0.250E-02    0.185E-02
DAV:  10     0.358171775449E+03   -0.11190E-05   -0.29066E-06  3976   0.215E-02
   1 F= 0.35817178E+03 E0= 0.35817178E+03  d E =-.257012E-26

Electric field gradients (V/A^2)
---------------------------------------------------------------------
 ion       V_xx      V_yy      V_zz      V_xy      V_xz      V_yz
---------------------------------------------------------------------
   1     -79.967    33.737    46.230     0.000    20.227     0.000
   2     -79.918    33.815    46.103    -0.000   -20.259    -0.000
   3     -80.020    33.827    46.193    -0.000    20.153     0.000
   4     -80.037    33.806    46.231    -0.000   -20.240    -0.000
   5     -16.626    -0.227    16.853   -73.046    61.258    32.343
   6     -16.621    -0.167    16.788   -73.009   -61.271   -32.457
   7     -16.548    -0.408    16.956    73.072    61.309   -32.398
   8     -16.554    -0.335    16.889    73.022   -61.314    32.396
   9     -16.548    -0.408    16.956   -73.072    61.309    32.398
  10     -16.554    -0.335    16.889   -73.022   -61.314   -32.396
  11     -16.626    -0.227    16.853    73.046    61.258   -32.343
  12     -16.621    -0.167    16.788    73.009   -61.271    32.457
  13      83.324    29.268  -112.592  -130.793   172.585  -198.301
  14      83.299    29.666  -112.965  -130.967  -172.967   198.041
  15      83.324    29.268  -112.592   130.793   172.585   198.301
  16      83.299    29.666  -112.965   130.967  -172.967  -198.041
  17      24.663   298.087  -322.750     0.000   369.740     0.000
  18      23.825   298.438  -322.263    -0.000   369.635    -0.000
  19      24.273   298.389  -322.662     0.000  -369.547     0.000
  20      24.720   298.483  -323.203    -0.000  -369.307    -0.000
```

At O2, atom 5 of the table, the tensor's principal values are 43.84, 78.25 and -122.08 V/Å². As 1 V/Å² is 10²⁰ V/m², Vzz = -12.208×10²¹ V/m², and η = |4.384 − (7.825)|/12.208 = 0.28. Its coupling is C_Q = eQVzz/h = 0.02418 × (-25.6) × (-12.208) = 7.557 MHz.

| Site | Atoms | Vzz (10²¹ V/m²) | η |
| --- | --- | --- | --- |
| O1 | 4 | -8.651 ± 0.336 | 0.14 ± 0.04 |
| O2 | 8 | -12.208 ± 0.577 | 0.28 ± <0.01 |
| Po1 | 4 | -56.365 ± 0.620 | 0.05 ± 0.02 |

| Site | Nucleus | C_Q (MHz) | Lines with no applied or hyperfine field (MHz) |
| --- | --- | --- | --- |
| O1 | ¹⁷O | +5.35 ± 0.21 | 0.82, 1.60 |
| O2 | ¹⁷O | +7.56 ± 0.36 | 1.23, 2.23 |

## PoO2, a competing phase

Within 0.02 Å its space group is Pbca, and its cell of 24 atoms has these vectors in Å, which fix x, y and z: a₁ = (0.0000, 0.0000, -5.7168); a₂ = (0.0000, -5.7406, 0.0000); a₃ = (-10.8180, 0.0000, 0.0000). Each atom's number in VASP's tables for this cell (a supercell has its own), its site and its fractional coordinates are:

```
  1 O1    0.75035 0.21640 0.27957
  2 O1    0.25035 0.78360 0.72043
  3 O1    0.24870 0.71646 0.22130
  4 O1    0.74870 0.28354 0.77870
  5 O1    0.24870 0.28354 0.72130
  6 O1    0.74870 0.71646 0.27870
  7 O1    0.75035 0.78360 0.77957
  8 O1    0.25035 0.21640 0.22043
  9 O2    0.36556 0.40894 0.95205
 10 O2    0.86556 0.59106 0.04795
 11 O2    0.63514 0.90914 0.54839
 12 O2    0.13514 0.09086 0.45161
 13 O2    0.63514 0.09086 0.04839
 14 O2    0.13514 0.90914 0.95161
 15 O2    0.36556 0.59106 0.45205
 16 O2    0.86556 0.40894 0.54795
 17 Po1   0.46735 0.90477 0.36231
 18 Po1   0.96735 0.09523 0.63769
 19 Po1   0.53220 0.40444 0.13772
 20 Po1   0.03220 0.59556 0.86228
 21 Po1   0.53220 0.59556 0.63772
 22 Po1   0.03220 0.40444 0.36228
 23 Po1   0.46735 0.09523 0.86231
 24 Po1   0.96735 0.90477 0.13769
```

| Site | Atoms in the cell | Neighbours (within 1.2 times either atom's nearest, as they are or scaled by covalent radii, with no atom but hydrogen between; a cation among anions lists only those) |
| --- | --- | --- |
| O1 | 8 | 2 Po at 2.14–2.25 Å |
| O2 | 8 | 3 Po at 2.13–2.39 Å |
| Po1 | 8 | 5 O at 2.13–2.38 Å |

The main run is in r²SCAN, on a 4×4×2 mesh of k-points. Its settings, its last cycles and its gradients are:

```
ENCUT = 600
LASPH = True
EDIFF = 4.8e-06
ISMEAR = 0
SIGMA = 0.03
METAGGA = R2SCAN
LEFG = True

       N       E                     dE             d eps       ncg     rms          rms(c)
DAV:   6    -0.596949747703E+03   -0.11875E-04   -0.44412E-05  6472   0.694E-02    0.202E-02
DAV:   7    -0.596949752590E+03   -0.48861E-05   -0.17587E-05  4370   0.374E-02    0.470E-03
DAV:   8    -0.596949753140E+03   -0.55052E-06   -0.64093E-06  3744   0.478E-02
   1 F= -.59694975E+03 E0= -.59694975E+03  d E =-.138312E-13

Electric field gradients (V/A^2)
---------------------------------------------------------------------
 ion       V_xx      V_yy      V_zz      V_xy      V_xz      V_yz
---------------------------------------------------------------------
   1      -6.415   -15.629    22.044   -14.107    47.550    23.873
   2      -6.415   -15.629    22.044   -14.107   -47.550   -23.873
   3      -5.899   -15.388    21.288    14.416    48.047   -22.807
   4      -5.899   -15.388    21.288    14.416   -48.047    22.807
   5      -5.899   -15.388    21.288   -14.416    48.047    22.807
   6      -5.899   -15.388    21.288   -14.416   -48.047   -22.807
   7      -6.415   -15.629    22.044    14.107    47.550   -23.873
   8      -6.415   -15.629    22.044    14.107   -47.550    23.873
   9      17.689    18.725   -36.414    43.061    24.639   -38.676
  10      17.689    18.725   -36.414    43.061   -24.639    38.676
  11      16.926    18.866   -35.792   -42.886    24.524    39.082
  12      16.926    18.866   -35.792   -42.886   -24.524   -39.082
  13      16.926    18.866   -35.792    42.886    24.524   -39.082
  14      16.926    18.866   -35.792    42.886   -24.524    39.082
  15      17.689    18.725   -36.414   -43.061    24.639    38.676
  16      17.689    18.725   -36.414   -43.061   -24.639   -38.676
  17      83.163  -241.950   158.787    73.969    24.478    49.605
  18      83.163  -241.950   158.787    73.969   -24.478   -49.605
  19      81.178  -240.790   159.612   -78.470    21.563   -56.773
  20      81.178  -240.790   159.612   -78.470   -21.563    56.773
  21      81.178  -240.790   159.612    78.470    21.563    56.773
  22      81.178  -240.790   159.612    78.470   -21.563   -56.773
  23      83.163  -241.950   158.787   -73.969    24.478   -49.605
  24      83.163  -241.950   158.787   -73.969   -24.478    49.605
```

For an error bar it is repeated in LAK, on a 4×4×2 mesh of k-points. Its settings, its last cycles and its gradients are:

```
ENCUT = 600
LASPH = True
EDIFF = 4.8e-06
ISMEAR = 0
SIGMA = 0.03
METAGGA = LAK
LEFG = True

       N       E                     dE             d eps       ncg     rms          rms(c)
DAV:   6     0.333631895585E+03   -0.19262E-03   -0.40569E-04  8824   0.190E-01    0.486E-02
DAV:   7     0.333631840437E+03   -0.55149E-04   -0.11161E-04  8476   0.829E-02    0.134E-02
DAV:   8     0.333631844221E+03    0.37841E-05   -0.92154E-06  4088   0.382E-02
   1 F= 0.33363184E+03 E0= 0.33363184E+03  d E =-.205924E-62

Electric field gradients (V/A^2)
---------------------------------------------------------------------
 ion       V_xx      V_yy      V_zz      V_xy      V_xz      V_yz
---------------------------------------------------------------------
   1      -5.456   -15.980    21.437   -13.229    46.645    23.236
   2      -5.456   -15.980    21.437   -13.229   -46.645   -23.236
   3      -4.880   -15.788    20.668    13.586    47.122   -22.190
   4      -4.880   -15.788    20.668    13.586   -47.122    22.190
   5      -4.880   -15.788    20.668   -13.586    47.122    22.190
   6      -4.880   -15.788    20.668   -13.586   -47.122   -22.190
   7      -5.456   -15.980    21.437    13.229    46.645   -23.236
   8      -5.456   -15.980    21.437    13.229   -46.645    23.236
   9      16.249    19.720   -35.970    42.070    21.835   -35.686
  10      16.249    19.720   -35.970    42.070   -21.835    35.686
  11      15.457    19.891   -35.348   -41.895    21.698    36.069
  12      15.457    19.891   -35.348   -41.895   -21.698   -36.069
  13      15.457    19.891   -35.348    41.895    21.698   -36.069
  14      15.457    19.891   -35.348    41.895   -21.698    36.069
  15      16.249    19.720   -35.970   -42.070    21.835    35.686
  16      16.249    19.720   -35.970   -42.070   -21.835   -35.686
  17      89.441  -251.778   162.338    77.079    25.211    58.042
  18      89.441  -251.778   162.338    77.079   -25.211   -58.042
  19      87.391  -250.331   162.940   -81.939    22.114   -65.854
  20      87.391  -250.331   162.940   -81.939   -22.114    65.854
  21      87.391  -250.331   162.940    81.939    22.114    65.854
  22      87.391  -250.331   162.940    81.939   -22.114   -65.854
  23      89.441  -251.778   162.338   -77.079    25.211   -58.042
  24      89.441  -251.778   162.338   -77.079   -25.211    58.042
```

At O2, atom 9 of the table, the tensor's principal values are 13.61, 62.49 and -76.10 V/Å². As 1 V/Å² is 10²⁰ V/m², Vzz = -7.610×10²¹ V/m², and η = |1.361 − (6.249)|/7.610 = 0.64. Its coupling is C_Q = eQVzz/h = 0.02418 × (-25.6) × (-7.610) = 4.711 MHz.

| Site | Atoms | Vzz (10²¹ V/m²) | η |
| --- | --- | --- | --- |
| O1 | 8 | +5.904 ± 0.094 | 0.95 ± 0.03 |
| O2 | 8 | -7.610 ± 0.473 | 0.64 ± 0.08 |
| Po1 | 8 | -26.371 ± 1.213 | 0.36 ± 0.01 |

| Site | Nucleus | C_Q (MHz) | Lines with no applied or hyperfine field (MHz) |
| --- | --- | --- | --- |
| O1 | ¹⁷O | -3.65 ± 0.06 | 0.94, 0.97 |
| O2 | ¹⁷O | +4.71 ± 0.29 | 0.97, 1.32 |

## Pt3O4, a competing phase

Within 0.02 Å its space group is Pm-3n, and its cell of 14 atoms has these vectors in Å, which fix x, y and z: a₁ = (5.5806, 0.0000, 0.0000); a₂ = (0.0000, 5.5806, 0.0000); a₃ = (0.0000, 0.0000, 5.5806). Each atom's number in VASP's tables for this cell (a supercell has its own), its site and its fractional coordinates are:

```
  1 O1    0.25000 0.75000 0.75000
  2 O1    0.75000 0.75000 0.25000
  3 O1    0.75000 0.25000 0.75000
  4 O1    0.25000 0.25000 0.25000
  5 O1    0.75000 0.25000 0.25000
  6 O1    0.25000 0.25000 0.75000
  7 O1    0.75000 0.75000 0.75000
  8 O1    0.25000 0.75000 0.25000
  9 Pt1   0.00000 0.75000 0.50000
 10 Pt1   0.00000 0.25000 0.50000
 11 Pt1   0.50000 0.00000 0.25000
 12 Pt1   0.50000 0.00000 0.75000
 13 Pt1   0.25000 0.50000 0.00000
 14 Pt1   0.75000 0.50000 0.00000
```

| Site | Atoms in the cell | Neighbours (within 1.2 times either atom's nearest, as they are or scaled by covalent radii, with no atom but hydrogen between; a cation among anions lists only those) |
| --- | --- | --- |
| O1 | 8 | 3 Pt at 1.97 Å |
| Pt1 | 6 | 4 O at 1.97 Å |

The main run is in r²SCAN, on a 8×8×8 mesh of k-points. Its settings, its last cycles and its gradients are:

```
ENCUT = 600
LASPH = True
EDIFF = 2.8e-06
ISMEAR = 0
SIGMA = 0.1
METAGGA = R2SCAN
LEFG = True

       N       E                     dE             d eps       ncg     rms          rms(c)
DAV:   6    -0.364729181957E+03   -0.14718E-04   -0.19602E-05  7108   0.312E-02    0.223E-01
DAV:   7    -0.364729194288E+03   -0.12331E-04   -0.52016E-06  4286   0.196E-02    0.464E-02
DAV:   8    -0.364729196836E+03   -0.25487E-05   -0.31109E-06  4164   0.176E-02
   1 F= -.36472920E+03 E0= -.36470614E+03  d E =-.461075E-01

Electric field gradients (V/A^2)
---------------------------------------------------------------------
 ion       V_xx      V_yy      V_zz      V_xy      V_xz      V_yz
---------------------------------------------------------------------
   1      -0.000    -0.000     0.000    81.900    81.900   -81.900
   2      -0.000    -0.000     0.000   -81.900    81.900    81.900
   3      -0.000     0.000    -0.000    81.900   -81.900    81.900
   4      -0.000    -0.000    -0.000   -81.900   -81.900   -81.900
   5      -0.000    -0.000     0.000    81.900    81.900   -81.900
   6      -0.000    -0.000     0.000   -81.900    81.900    81.900
   7      -0.000     0.000    -0.000   -81.900   -81.900   -81.900
   8      -0.000     0.000    -0.000    81.900   -81.900    81.900
   9    -177.721   355.442  -177.721     0.000    -0.000    -0.000
  10    -177.721   355.442  -177.721     0.000    -0.000     0.000
  11    -177.721  -177.721   355.442     0.000    -0.000    -0.000
  12    -177.721  -177.721   355.442     0.000     0.000     0.000
  13     355.442  -177.721  -177.721     0.000     0.000     0.000
  14     355.442  -177.721  -177.721    -0.000    -0.000    -0.000
```

For an error bar it is repeated in LAK, on a 8×8×8 mesh of k-points. Its settings, its last cycles and its gradients are:

```
ENCUT = 600
LASPH = True
EDIFF = 2.8e-06
ISMEAR = 0
SIGMA = 0.1
METAGGA = LAK
LEFG = True

       N       E                     dE             d eps       ncg     rms          rms(c)
DAV:   8     0.274803507712E+03   -0.27428E-04   -0.58637E-05  7444   0.451E-02    0.681E-02
DAV:   9     0.274803504452E+03   -0.32601E-05   -0.33639E-06  4524   0.182E-02    0.826E-03
DAV:  10     0.274803503897E+03   -0.55524E-06   -0.20955E-06  4060   0.108E-02
   1 F= 0.27480350E+03 E0= 0.27482757E+03  d E =-.481266E-01

Electric field gradients (V/A^2)
---------------------------------------------------------------------
 ion       V_xx      V_yy      V_zz      V_xy      V_xz      V_yz
---------------------------------------------------------------------
   1       0.000    -0.000     0.000    78.521    78.521   -78.521
   2      -0.000    -0.000     0.000   -78.521    78.521    78.521
   3       0.000     0.000     0.000    78.521   -78.521    78.521
   4      -0.000     0.000     0.000   -78.521   -78.521   -78.521
   5      -0.000    -0.000     0.000    78.521    78.521   -78.521
   6      -0.000    -0.000     0.000   -78.521    78.521    78.521
   7       0.000     0.000     0.000   -78.521   -78.521   -78.521
   8       0.000     0.000     0.000    78.521   -78.521    78.521
   9    -192.689   385.378  -192.689     0.000     0.000     0.000
  10    -192.689   385.378  -192.689     0.000    -0.000     0.000
  11    -192.689  -192.689   385.378     0.000    -0.000     0.000
  12    -192.689  -192.689   385.378     0.000     0.000     0.000
  13     385.378  -192.689  -192.689     0.000    -0.000    -0.000
  14     385.378  -192.689  -192.689    -0.000     0.000    -0.000
```

At O1, atom 1 of the table, the tensor's principal values are 81.90, 81.90 and -163.80 V/Å². As 1 V/Å² is 10²⁰ V/m², Vzz = -16.380×10²¹ V/m², and η = |8.190 − (8.190)|/16.380 = 0.00. Its coupling is C_Q = eQVzz/h = 0.02418 × (-25.6) × (-16.380) = 10.139 MHz.

| Site | Atoms | Vzz (10²¹ V/m²) | η |
| --- | --- | --- | --- |
| O1 | 8 | -16.380 ± 0.676 | 0.00 ± <0.01 |

| Site | Nucleus | C_Q (MHz) | Lines with no applied or hyperfine field (MHz) |
| --- | --- | --- | --- |
| O1 | ¹⁷O | +10.14 ± 0.42 | 1.52, 3.04 |

## Pt, a competing phase

Within 0.02 Å its space group is Fm-3m, and its cell of 1 atom has these vectors in Å, which fix x, y and z: a₁ = (0.0000, 1.9643, 1.9643); a₂ = (1.9643, 0.0000, 1.9643); a₃ = (1.9643, 1.9643, 0.0000). Each atom's number in VASP's tables for this cell (a supercell has its own), its site and its fractional coordinates are:

```
  1 Pt1   0.00000 0.00000 0.00000
```

| Site | Atoms in the cell | Neighbours (within 1.2 times either atom's nearest, as they are or scaled by covalent radii, with no atom but hydrogen between; a cation among anions lists only those) |
| --- | --- | --- |
| Pt1 | 1 | 12 Pt at 2.78 Å |

The main run is in r²SCAN, on a 18×18×18 mesh of k-points. Its settings, its last cycles and its gradients are:

```
ENCUT = 600
LASPH = True
EDIFF = 2e-07
ISMEAR = 0
SIGMA = 0.1
METAGGA = R2SCAN
LEFG = True

       N       E                     dE             d eps       ncg     rms          rms(c)
DAV:   5    -0.514138773570E+02   -0.25036E-05   -0.69109E-06  7568   0.324E-02    0.180E-02
DAV:   6    -0.514138803874E+02   -0.30304E-05   -0.13367E-06  6600   0.121E-02    0.343E-03
DAV:   7    -0.514138802880E+02    0.99385E-07   -0.23892E-08  4248   0.207E-03
   1 F= -.51413880E+02 E0= -.51408800E+02  d E =-.101599E-01

Electric field gradients (V/A^2)
---------------------------------------------------------------------
 ion       V_xx      V_yy      V_zz      V_xy      V_xz      V_yz
---------------------------------------------------------------------
   1      -0.000    -0.000     0.000     0.001     0.001     0.001
```

For an error bar it is repeated in LAK, on a 18×18×18 mesh of k-points. Its settings, its last cycles and its gradients are:

```
ENCUT = 600
LASPH = True
EDIFF = 2e-07
ISMEAR = 0
SIGMA = 0.1
METAGGA = LAK
LEFG = True

       N       E                     dE             d eps       ncg     rms          rms(c)
DAV:   6     0.537798473866E+02   -0.29093E-05   -0.36876E-06  7408   0.228E-02    0.805E-03
DAV:   7     0.537798468124E+02   -0.57420E-06   -0.80899E-07  7648   0.100E-02    0.146E-02
DAV:   8     0.537798468036E+02   -0.88717E-08   -0.29276E-08  3680   0.181E-03
   1 F= 0.53779847E+02 E0= 0.53784807E+02  d E =-.992042E-02

Electric field gradients (V/A^2)
---------------------------------------------------------------------
 ion       V_xx      V_yy      V_zz      V_xy      V_xz      V_yz
---------------------------------------------------------------------
   1      -0.000    -0.000     0.000     0.001     0.001     0.001
```

Every gradient is under 0.005×10²¹ V/m², which is the numerical noise.

| Site | Atoms | Vzz (10²¹ V/m²) | η |
| --- | --- | --- | --- |

## Pictures

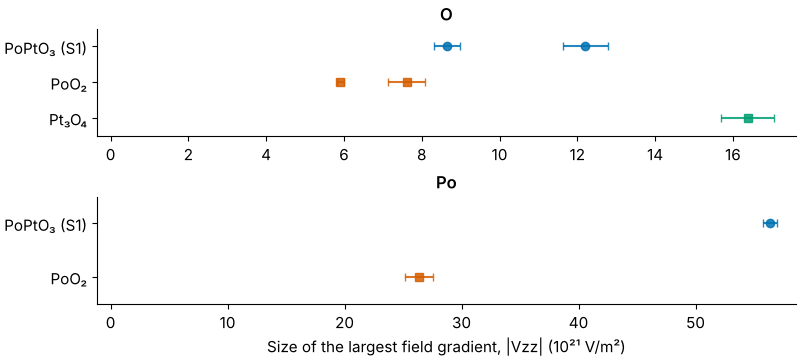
The size of the largest principal field gradient, |Vzz|, at each site of PoPtO3 (S1), as circles, and of its competing phases, as squares, in VASP's r²SCAN. A bar is the change to LAK. Each element has its own scale.

## Wall times

Each is the whole time from the start to the converged result. Like runs can differ several times over from one machine to another.

```
VASP, r²SCAN, field gradients, PoPtO3 (S1), 20 atoms, 600 eV, 5×4×3 k-points: 5.5 min on 16 virtual CPU cores (Intel(R) Xeon(R) Processor @ 2.80GHz)
VASP, LAK, field gradients, PoPtO3 (S1), 20 atoms, 600 eV, 5×4×3 k-points: 7.3 min on 16 virtual CPU cores (Intel(R) Xeon(R) Processor @ 2.80GHz)
VASP, r²SCAN, field gradients, PoO2, 24 atoms, 600 eV, 4×4×2 k-points: 5.8 min on 16 virtual CPU cores (Intel(R) Xeon(R) Processor)
VASP, LAK, field gradients, PoO2, 24 atoms, 600 eV, 4×4×2 k-points: 5.5 min on 16 virtual CPU cores (AMD EPYC)
VASP, r²SCAN, field gradients, Pt3O4, 14 atoms, 600 eV, 8×8×8 k-points: 6.6 min on 16 virtual CPU cores (Intel(R) Xeon(R) Processor)
VASP, LAK, field gradients, Pt3O4, 14 atoms, 600 eV, 8×8×8 k-points: 2.5 min on 16 virtual CPU cores (AMD EPYC)
VASP, r²SCAN, field gradients, Pt, 1 atoms, 600 eV, 18×18×18 k-points: 0.27 min on 16 virtual CPU cores (AMD EPYC)
VASP, LAK, field gradients, Pt, 1 atoms, 600 eV, 18×18×18 k-points: 0.47 min on 16 virtual CPU cores (AMD EPYC)
```

## Warnings and later runs

These are from the report's output for this calculation, and apply here too.

Warning: VASP freezes the atoms' inner shells, so their response is missing from its field gradients, and from their ±. In tests with a second program, our DFT code, freezing them usually left the gradients too small at Po, often by more than such a ±. Any quadrupole coupling, splitting or resonance there would share that error.

Further known sources of error: the PAW files or their frozen cores.
